# Raman spectra of a single crystal: K3AgSe2O6, polymorph F2

The nominal charges in K3AgSe2O6 are K +1, Ag +1, Se +4 and O -2.

The state of this polymorph that was run is F2-1.

The modes are from r²SCAN+rVV10, and the response to a field from r²SCAN, in our DFT code. The log of the vibrations tells of the occupations.

A single crystal shows a mode's Raman tensor entry by entry. With the laser polarised along i and the analyser along j, a line's area goes as the square of the entry ij, summed over a degenerate mode's partners, times (ν₀ − ν)⁴ (n + 1)/ν, as in a powder. The tensors are those calculated for the Raman spectrum, in the Cartesian axes of the relaxed cell, and are printed in its log.

The largest area is that of the mode at 851 cm⁻¹ (A) in the geometry zz, where the squared entry is 28.7481 Å⁴/amu. With that as 100, at 532 nm and 300 K, the areas are:

| cm⁻¹ | Symmetry | xx | yy | zz | yz | xz | xy |
| --- | --- | --- | --- | --- | --- | --- | --- |
| 20.3 | A | 0.0 | 0.0 | 0.0 | 0.0 | 0.0 | 0.0 |
| 33.8 | A | 0.0 | 0.0 | 0.0 | 0.0 | 0.0 | 0.0 |
| 35.9 | A | 0.8 | 0.2 | 15.3 | 7.6 | 0.3 | 0.1 |
| 44.0 | A | 2.2 | 1.9 | 3.4 | 0.1 | 3.3 | 0.6 |
| 44.3 | A | 0.0 | 0.0 | 0.0 | 0.0 | 0.0 | 0.0 |
| 47.5 | A | 0.0 | 0.0 | 0.0 | 0.0 | 0.0 | 0.0 |
| 50.7 | A | 4.6 | 0.0 | 0.3 | 2.8 | 1.4 | 0.1 |
| 52.2 | A | 7.2 | 6.4 | 0.2 | 1.7 | 0.0 | 8.7 |
| 60.0 | A | 0.0 | 0.0 | 0.0 | 0.0 | 0.0 | 0.0 |
| 65.4 | A | 0.0 | 0.0 | 0.0 | 0.0 | 0.0 | 0.0 |
| 66.3 | A | 1.7 | 0.6 | 1.0 | 0.3 | 0.0 | 2.1 |
| 68.5 | A | 0.0 | 0.0 | 0.0 | 0.0 | 0.0 | 0.0 |
| 69.3 | A | 0.5 | 7.0 | 2.7 | 0.5 | 0.0 | 4.7 |
| 74.7 | A | 4.8 | 3.3 | 0.0 | 2.0 | 0.3 | 0.3 |
| 74.8 | A | 0.2 | 0.1 | 0.0 | 0.1 | 0.0 | 0.0 |
| 79.9 | A | 0.0 | 0.0 | 0.0 | 0.0 | 0.0 | 0.0 |
| 84.0 | A | 0.0 | 0.0 | 0.0 | 0.0 | 0.0 | 0.0 |
| 84.5 | A | 0.1 | 6.8 | 7.6 | 0.5 | 0.0 | 0.1 |
| 88.3 | A | 0.0 | 0.0 | 0.0 | 0.0 | 0.0 | 0.0 |
| 89.6 | A | 0.0 | 2.5 | 0.7 | 0.0 | 0.3 | 0.8 |
| 91.6 | A | 0.9 | 1.0 | 1.1 | 0.0 | 0.2 | 0.1 |
| 94.8 | A | 0.8 | 2.1 | 0.0 | 2.0 | 0.0 | 0.1 |
| 95.6 | A | 0.0 | 0.0 | 0.0 | 0.0 | 0.0 | 0.0 |
| 98.1 | A | 0.1 | 1.9 | 0.8 | 2.1 | 0.0 | 0.3 |
| 99.6 | A | 0.0 | 0.0 | 0.0 | 0.0 | 0.0 | 0.0 |
| 101.7 | A | 0.0 | 0.0 | 0.0 | 0.0 | 0.0 | 0.0 |
| 103.8 | A | 2.4 | 0.1 | 1.0 | 0.9 | 0.3 | 0.1 |
| 105.2 | A | 0.0 | 0.0 | 0.0 | 0.0 | 0.0 | 0.0 |
| 108.2 | A | 4.4 | 0.5 | 1.2 | 1.9 | 1.8 | 0.2 |
| 111.4 | A | 0.0 | 0.0 | 0.0 | 0.0 | 0.0 | 0.0 |
| 114.3 | A | 0.0 | 0.0 | 0.0 | 0.0 | 0.0 | 0.0 |
| 115.0 | A | 1.5 | 0.0 | 3.2 | 0.5 | 0.2 | 0.1 |
| 115.6 | A | 0.8 | 0.5 | 0.0 | 0.0 | 0.2 | 0.0 |
| 118.6 | A | 0.1 | 0.0 | 0.0 | 0.8 | 0.1 | 0.0 |
| 121.2 | A | 0.0 | 0.0 | 0.0 | 0.0 | 0.0 | 0.0 |
| 122.4 | A | 0.7 | 1.7 | 0.3 | 0.1 | 0.1 | 0.2 |
| 122.5 | A | 0.0 | 0.0 | 0.0 | 0.0 | 0.0 | 0.0 |
| 125.9 | A | 0.0 | 0.0 | 0.0 | 0.0 | 0.0 | 0.0 |
| 131.8 | A | 0.1 | 5.3 | 2.2 | 0.4 | 1.0 | 0.0 |
| 132.3 | A | 0.0 | 0.0 | 0.0 | 0.0 | 0.0 | 0.0 |
| 136.2 | A | 1.1 | 0.1 | 0.1 | 0.2 | 0.0 | 0.0 |
| 137.6 | A | 2.3 | 1.4 | 2.7 | 0.1 | 0.8 | 1.3 |
| 138.6 | A | 0.0 | 0.0 | 0.0 | 0.0 | 0.0 | 0.0 |
| 143.1 | A | 0.0 | 1.0 | 0.4 | 0.1 | 2.2 | 0.0 |
| 143.3 | A | 0.0 | 0.0 | 0.0 | 0.0 | 0.0 | 0.0 |
| 144.2 | A | 0.1 | 0.3 | 0.4 | 0.0 | 0.7 | 1.4 |
| 147.3 | A | 0.0 | 0.0 | 0.0 | 0.0 | 0.0 | 0.0 |
| 150.2 | A | 0.0 | 0.0 | 0.0 | 0.0 | 0.0 | 0.0 |
| 152.2 | A | 0.0 | 0.0 | 0.0 | 0.0 | 0.0 | 0.0 |
| 153.2 | A | 2.5 | 29.5 | 0.2 | 0.0 | 0.5 | 1.4 |
| 155.8 | A | 0.7 | 9.0 | 0.3 | 0.1 | 0.1 | 0.0 |
| 155.8 | A | 0.6 | 7.4 | 0.2 | 0.0 | 0.1 | 0.0 |
| 160.5 | A | 0.0 | 0.0 | 0.0 | 0.0 | 0.0 | 0.0 |
| 162.9 | A | 0.9 | 1.5 | 0.1 | 0.0 | 0.2 | 0.1 |
| 171.3 | A | 0.8 | 0.8 | 0.5 | 0.1 | 0.0 | 0.3 |
| 171.6 | A | 0.0 | 0.0 | 0.0 | 0.0 | 0.0 | 0.0 |
| 179.0 | A | 0.0 | 0.0 | 0.0 | 0.0 | 0.0 | 0.0 |
| 179.2 | A | 0.0 | 0.8 | 0.3 | 0.6 | 0.4 | 0.0 |
| 188.8 | A | 0.0 | 7.5 | 0.0 | 1.5 | 0.7 | 0.0 |
| 192.0 | A | 0.0 | 0.0 | 0.0 | 0.0 | 0.0 | 0.0 |
| 203.4 | A | 0.3 | 0.7 | 0.5 | 1.1 | 0.3 | 0.6 |
| 203.8 | A | 0.0 | 0.0 | 0.0 | 0.0 | 0.0 | 0.0 |
| 212.1 | A | 0.0 | 0.0 | 0.0 | 0.0 | 0.0 | 0.0 |
| 213.4 | A | 0.5 | 24.0 | 0.0 | 0.0 | 0.0 | 0.0 |
| 225.6 | A | 0.0 | 0.0 | 0.0 | 0.0 | 0.0 | 0.0 |
| 226.8 | A | 0.2 | 1.0 | 1.4 | 0.1 | 1.0 | 0.7 |
| 230.0 | A | 0.0 | 0.0 | 0.0 | 0.0 | 0.0 | 0.0 |
| 245.7 | A | 0.0 | 0.0 | 0.4 | 1.2 | 0.2 | 0.1 |
| 275.3 | A | 0.0 | 0.0 | 0.0 | 0.0 | 0.0 | 0.0 |
| 328.3 | A | 2.2 | 2.2 | 0.0 | 0.7 | 1.6 | 0.8 |
| 330.7 | A | 0.0 | 0.0 | 0.0 | 0.0 | 0.0 | 0.0 |
| 355.8 | A | 0.0 | 0.0 | 0.0 | 0.0 | 0.0 | 0.0 |
| 358.7 | A | 0.0 | 0.0 | 0.0 | 0.0 | 0.0 | 0.0 |
| 359.4 | A | 4.7 | 2.6 | 0.4 | 3.8 | 0.3 | 0.8 |
| 361.6 | A | 0.3 | 0.0 | 0.5 | 0.0 | 4.3 | 3.8 |
| 373.2 | A | 0.0 | 0.0 | 0.0 | 0.0 | 0.0 | 0.0 |
| 378.5 | A | 3.5 | 0.0 | 7.9 | 0.6 | 1.5 | 0.5 |
| 384.4 | A | 3.3 | 0.0 | 0.7 | 3.1 | 2.1 | 0.2 |
| 385.0 | A | 0.0 | 0.0 | 0.0 | 0.0 | 0.0 | 0.0 |
| 412.0 | A | 0.0 | 21.9 | 2.4 | 1.9 | 2.6 | 1.6 |
| 421.5 | A | 0.0 | 0.0 | 0.0 | 0.0 | 0.0 | 0.0 |
| 427.9 | A | 0.0 | 0.0 | 0.0 | 0.0 | 0.0 | 0.0 |
| 440.2 | A | 0.0 | 0.0 | 0.0 | 0.0 | 0.0 | 0.0 |
| 441.3 | A | 0.2 | 1.0 | 1.5 | 1.5 | 0.1 | 0.0 |
| 448.9 | A | 1.5 | 2.0 | 0.0 | 1.6 | 0.0 | 0.0 |
| 464.3 | A | 2.1 | 28.4 | 1.9 | 0.1 | 0.0 | 2.7 |
| 484.7 | A | 0.0 | 0.0 | 0.0 | 0.0 | 0.0 | 0.0 |
| 670.7 | A | 0.0 | 0.0 | 0.0 | 0.0 | 0.0 | 0.0 |
| 686.8 | A | 45.4 | 19.1 | 0.5 | 0.3 | 1.1 | 0.1 |
| 699.8 | A | 16.7 | 4.3 | 0.5 | 2.5 | 0.2 | 7.9 |
| 701.9 | A | 0.0 | 0.0 | 0.0 | 0.0 | 0.0 | 0.0 |
| 730.3 | A | 0.0 | 0.0 | 0.0 | 0.0 | 0.0 | 0.0 |
| 737.9 | A | 36.7 | 41.3 | 6.9 | 2.8 | 0.7 | 0.6 |
| 746.2 | A | 0.0 | 4.7 | 17.7 | 7.3 | 0.2 | 0.1 |
| 759.7 | A | 0.0 | 0.0 | 0.0 | 0.0 | 0.0 | 0.0 |
| 760.5 | A | 0.0 | 0.0 | 0.0 | 0.0 | 0.0 | 0.0 |
| 761.9 | A | 0.2 | 0.1 | 1.5 | 0.3 | 7.6 | 5.5 |
| 772.2 | A | 64.9 | 41.7 | 0.0 | 0.0 | 6.5 | 0.5 |
| 781.0 | A | 0.0 | 0.0 | 0.0 | 0.0 | 0.0 | 0.0 |
| 807.7 | A | 0.0 | 0.0 | 0.0 | 0.0 | 0.0 | 0.0 |
| 810.2 | A | 36.8 | 5.5 | 50.1 | 5.9 | 1.4 | 0.1 |
| 819.3 | A | 0.0 | 0.0 | 0.0 | 0.0 | 0.0 | 0.0 |
| 830.5 | A | 28.1 | 4.7 | 19.9 | 0.2 | 0.0 | 0.1 |
| 843.0 | A | 0.0 | 0.0 | 0.0 | 0.0 | 0.0 | 0.0 |
| 850.6 | A | 24.6 | 13.8 | 100.0 | 1.8 | 2.9 | 0.5 |

The polar modes' values are for transverse waves, and a geometry that makes a longitudinal or an oblique wave would shift them.

The Raman tensors are static ones, which hold for a laser well below the crystal's electronic transitions. On its k-mesh, r²SCAN+rVV10 gives a gap of 3.22 eV and a smallest direct gap of 3.48 eV. The r²SCAN run for the field gives a gap of 3.34 eV on its own mesh. HSE06 gives 4.36 eV, on the mesh of its run in a field. The laser's 2.33 eV is 0.89 eV below the smallest calculated gap, where the approach to resonance can already strengthen some lines more than others.

These gaps are only a guide to where absorption starts, since semilocal functionals tend to make gaps too small, a k-mesh can miss the band edges, and excitons are left out. The modes' frequencies and symmetries don't depend on the laser, but the strengths are those of scattering far from resonance, and a spectrum measured with this laser may have different ones.

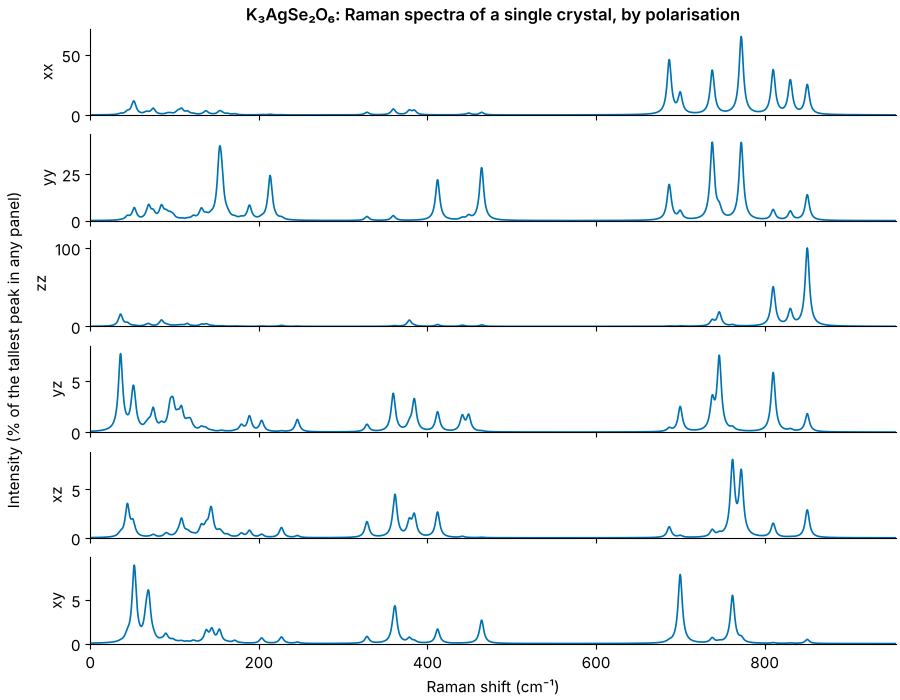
The Raman spectra of a single crystal of polymorph F2 of K3AgSe2O6 at 532 nm and 300 K, with resonance left out. Each panel's two letters are the Cartesian axes along which the incoming and the scattered light are polarised, and each has its own scale. Lines are drawn 6 cm⁻¹ wide.
